# The search for the structures of RbYbAu3

The nominal charges in RbYbAu3 are Rb +1, Yb +2 and Au -1. A search relaxed 30703 starts, in cells of up to 60 atoms, and found 2287 distinct states, numbered from the lowest. These energies come from a learned interatomic potential, not from DFT, and are for static structures at zero pressure. They are in meV per atom above the lowest state. A structure is given by its space group, its conventional cell in Å and degrees, and one atom of each site, with its Wyckoff position and fractional coordinates. Wave vectors and meshes refer to the primitive cell that was calculated, which isn't always the one printed. An atom's neighbours are those within 1.2 times the distance of its nearest, with each distance scaled by the two atoms' covalent radii, and any within the sum of those radii.

## The course of the search

Of the states, 1 lies within 5 meV/atom of the lowest, 1 within 10, 34 within 25, 423 within 50 and 1230 within 100. After the first search, 3 more lineages each began from starts of their own, and then all were merged. Before the merger the first search ended at 0.0 meV/atom, and the others at 0.0, 0.0 and 0.0. Of the single starts from known types or random cells, 34 relaxed straight to the lowest state, or were merged with one that did; a search can also get there by changing other states. Within 50 meV/atom of it, starts reached 423 states, 230 of them only once and 57 twice. By the Chao1 estimate about 454 more in that range were missed.

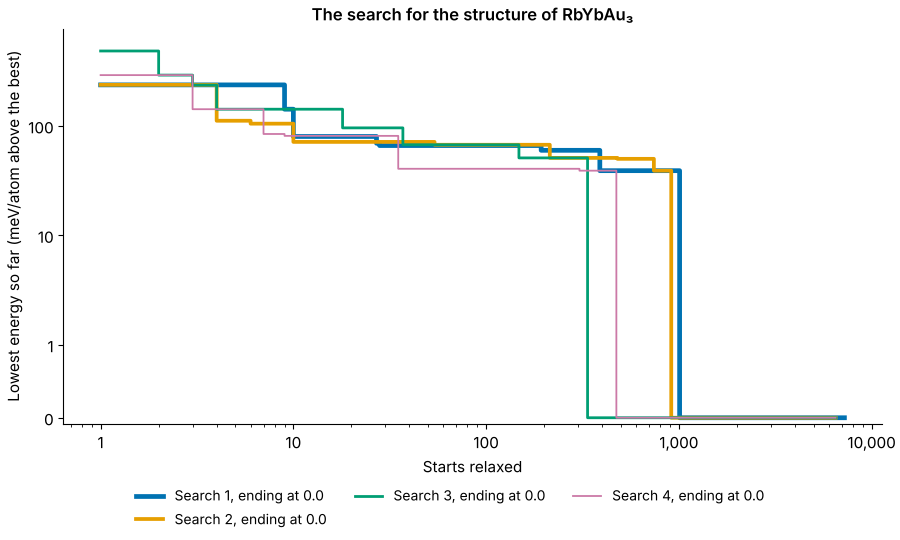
The lowest energy against the number of starts in 4 independent searches, which ended at 0.0, 0.0, 0.0 and 0.0 meV/atom above the lowest state. They were then merged, and 3,960 more starts, not shown, found nothing lower. The energy axis is linear up to 1 meV/atom and logarithmic above.

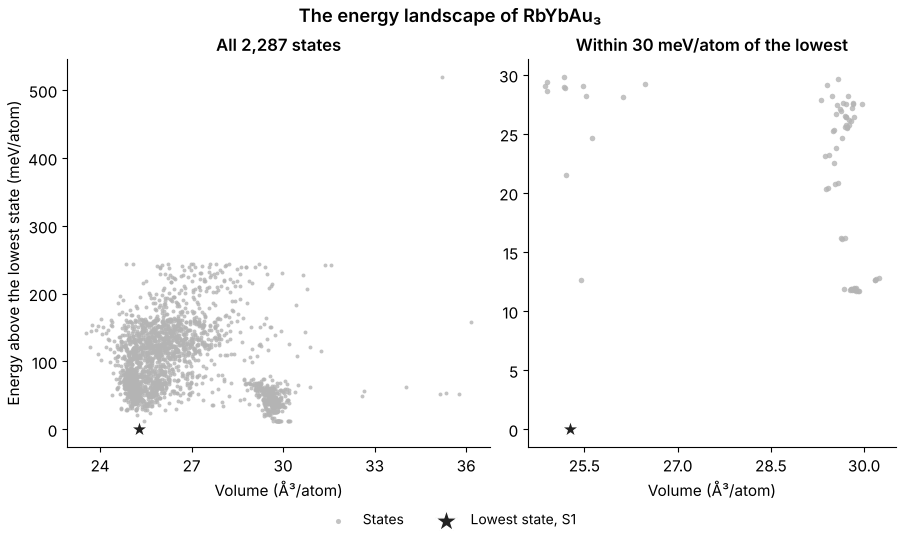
The energy and volume of the 2,287 states that the search relaxed fully, of which 73 lie within 30 meV/atom of the lowest. The lowest, S1, has space group Pmmn and 25.26 Å³/atom. Only the lower starts were followed to the end, so high states are under-counted.

## The low-lying structures

S1, with 10 atoms in the cell that was calculated:
Pmmn (origin choice 1); a 4.781, b 5.542, c 9.533, α 90.0, β 90.0, γ 90.0
Rb 2a 0.500 0.500 0.451
Yb 2a 0.500 0.500 0.061
Au 4e 0.000 0.744 0.213
Au 2b 0.500 0.000 0.185
Rb has 8 Au at 3.51–3.76 Å; Yb has 10 Au at 2.97–3.35 Å; Au–Au contacts of 2.70–2.84 Å.
Volume 25.26 Å³/atom. Energy 0.0 meV/atom.
By those neighbours, the Rb polyhedra share corners and edges with one another and form sheets; the Yb polyhedra share corners and faces with one another and form sheets. All the bonds between cations and anions together form a three-dimensional network.

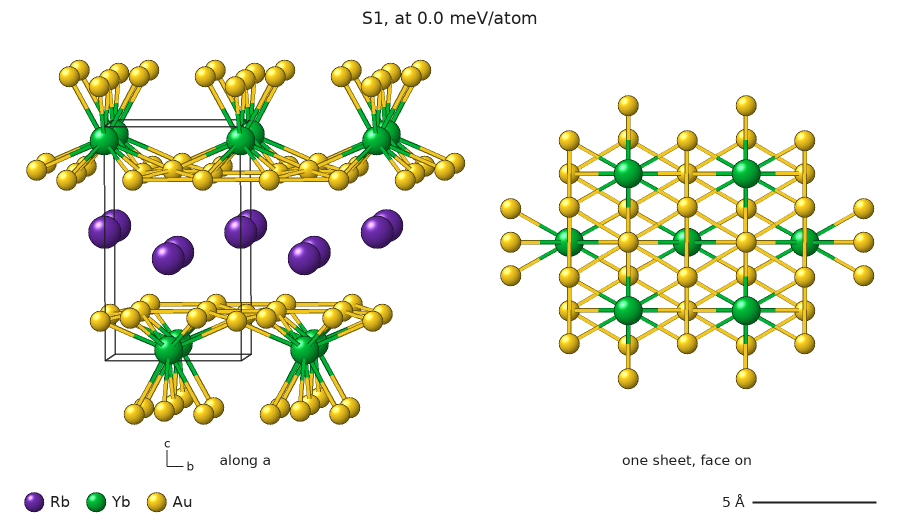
S1, at 0.0 meV/atom, seen along a (left) and as one sheet, face on (right), with its conventional cell outlined. The bonds of Rb are left out.

S2, with 10 atoms in the cell that was calculated:
R-3m; a 4.706, b 4.706, c 46.795, α 90.0, β 90.0, γ 120.0
Rb 6c 0.667 0.333 0.951
Yb 6c 0.667 0.333 0.797
Au 6c 0.000 0.000 0.766
Au 6c 0.333 0.667 0.766
Au 6c 0.333 0.667 0.833
Rb has 6 Au at 3.60 Å; Yb has 12 Au at 3.08–3.19 Å; Au–Au contacts of 2.72–3.13 Å.
Volume 29.92 Å³/atom. Energy +11.7 meV/atom.
By those neighbours, the Rb polyhedra share edges with one another and form sheets; the Yb polyhedra share edges and faces with one another and form sheets. All the bonds between cations and anions together form sheets.

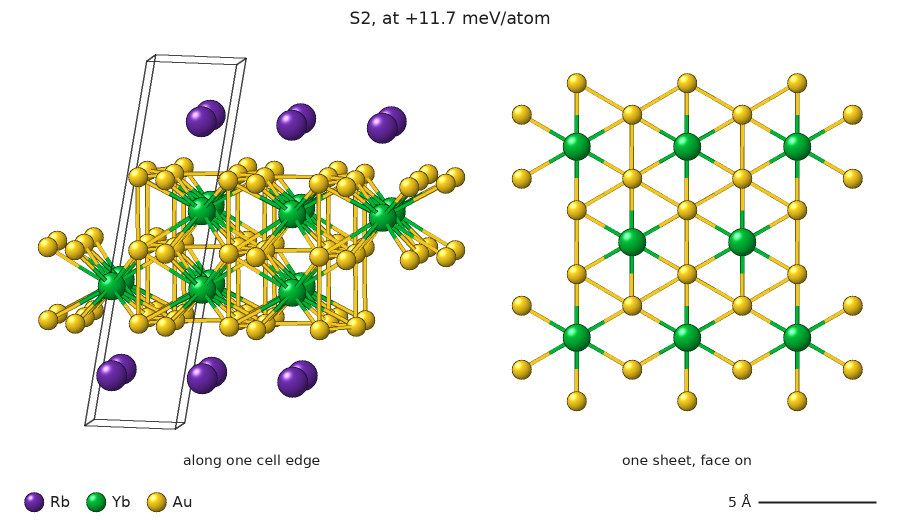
S2, at +11.7 meV/atom, seen along one cell edge (left) and as one sheet, face on (right), with its smallest cell outlined. The bonds of Rb are left out.

S3, with 10 atoms in the cell that was calculated:
P-1; a 4.706, b 4.706, c 15.796, α 81.9, β 82.2, γ 60.0
Rb 2i 0.896 0.885 0.852
Yb 2i 0.032 0.035 0.392
Au 2i 0.333 0.333 0.500
Au 2i 0.726 0.732 0.299
Au 2i 0.392 0.399 0.299
Rb has 6 Au at 3.60 Å; Yb has 12 Au at 3.08–3.20 Å; Au–Au contacts of 2.72–3.13 Å.
Volume 29.91 Å³/atom. Energy +11.7 meV/atom.
By those neighbours, the Rb polyhedra share edges with one another and form sheets; the Yb polyhedra share edges and faces with one another and form sheets. All the bonds between cations and anions together form sheets.

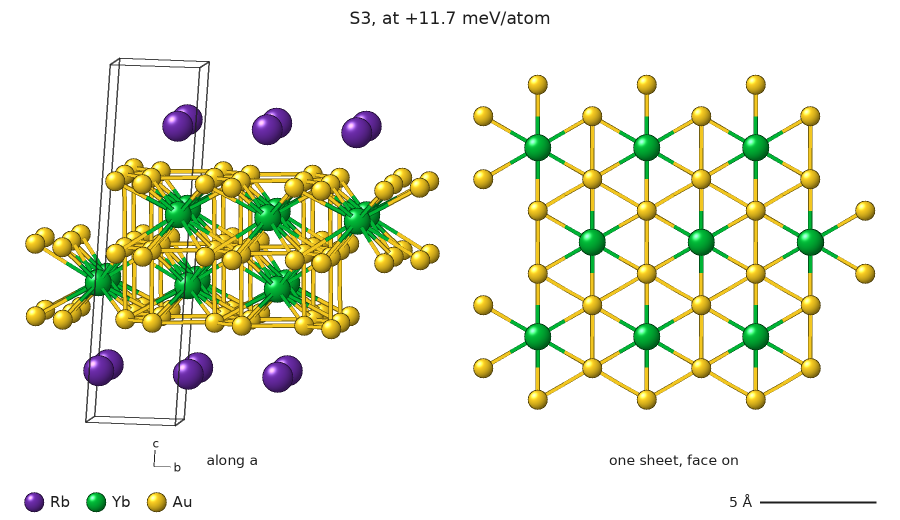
S3, at +11.7 meV/atom, seen along a (left) and as one sheet, face on (right), with its conventional cell outlined. The bonds of Rb are left out.

S4, with 10 atoms in the cell that was calculated:
P-1; a 4.705, b 4.706, c 15.761, α 90.7, β 97.2, γ 120.0
Rb 2i 0.207 0.618 0.353
Yb 2i 0.937 0.464 0.892
Au 2i 0.333 0.167 0.000
Au 2i 0.549 0.766 0.799
Au 2i 0.216 0.100 0.799
Rb has 6 Au at 3.60–3.61 Å; Yb has 12 Au at 3.08–3.20 Å; Au–Au contacts of 2.72–3.13 Å.
Volume 29.88 Å³/atom. Energy +11.7 meV/atom.
By those neighbours, the Rb polyhedra share edges with one another and form sheets; the Yb polyhedra share edges and faces with one another and form sheets. All the bonds between cations and anions together form sheets.

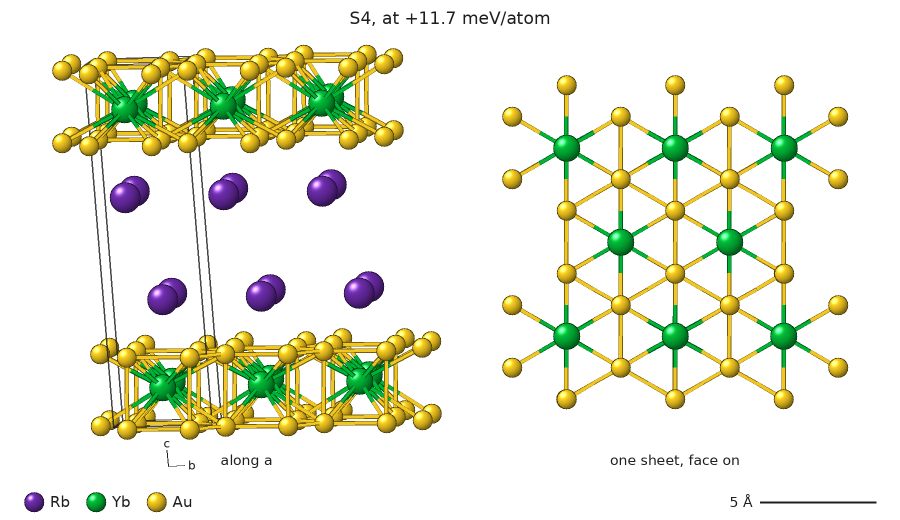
S4, at +11.7 meV/atom, seen along a (left) and as one sheet, face on (right), with its conventional cell outlined. The bonds of Rb are left out.

S5, with 10 atoms in the cell that was calculated:
P-1; a 4.706, b 4.706, c 15.719, α 91.8, β 96.5, γ 120.0
Rb 2i 0.297 0.362 0.646
Yb 2i 0.561 0.542 0.108
Au 2i 0.167 0.833 0.000
Au 2i 0.948 0.245 0.201
Au 2i 0.282 0.912 0.201
Rb has 6 Au at 3.60–3.61 Å; Yb has 12 Au at 3.08–3.20 Å; Au–Au contacts of 2.72–3.13 Å.
Volume 29.80 Å³/atom. Energy +11.8 meV/atom.
By those neighbours, the Rb polyhedra share edges with one another and form sheets; the Yb polyhedra share edges and faces with one another and form sheets. All the bonds between cations and anions together form sheets.

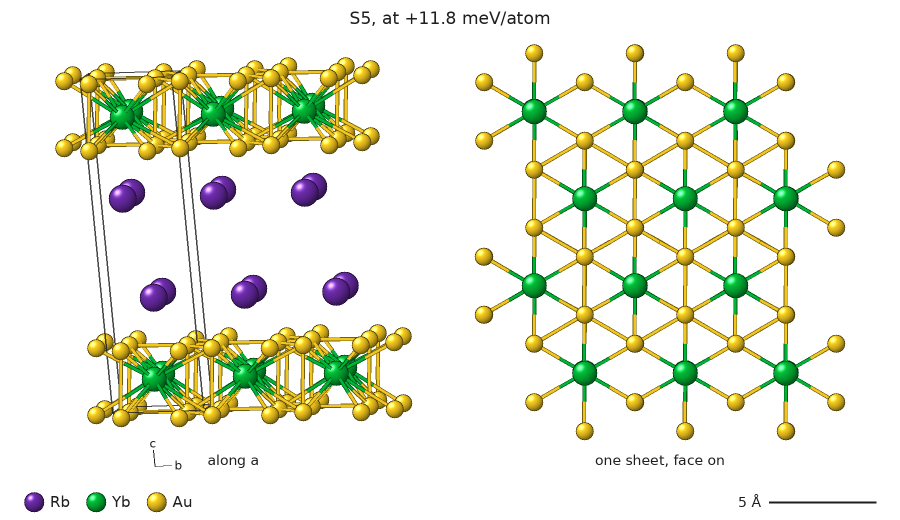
S5, at +11.8 meV/atom, seen along a (left) and as one sheet, face on (right), with its conventional cell outlined. The bonds of Rb are left out.

S6, with 10 atoms in the cell that was calculated:
P-1; a 4.705, b 4.706, c 15.704, α 96.6, β 90.4, γ 120.0
Rb 2i 0.601 0.687 0.353
Yb 2i 0.469 0.443 0.892
Au 2i 0.109 0.727 0.799
Au 2i 0.776 0.061 0.799
Au 2i 0.167 0.833 0.000
Rb has 6 Au at 3.60–3.61 Å; Yb has 12 Au at 3.08–3.20 Å; Au–Au contacts of 2.72–3.13 Å.
Volume 29.84 Å³/atom. Energy +11.8 meV/atom.
By those neighbours, the Rb polyhedra share edges with one another and form sheets; the Yb polyhedra share edges and faces with one another and form sheets. All the bonds between cations and anions together form sheets.

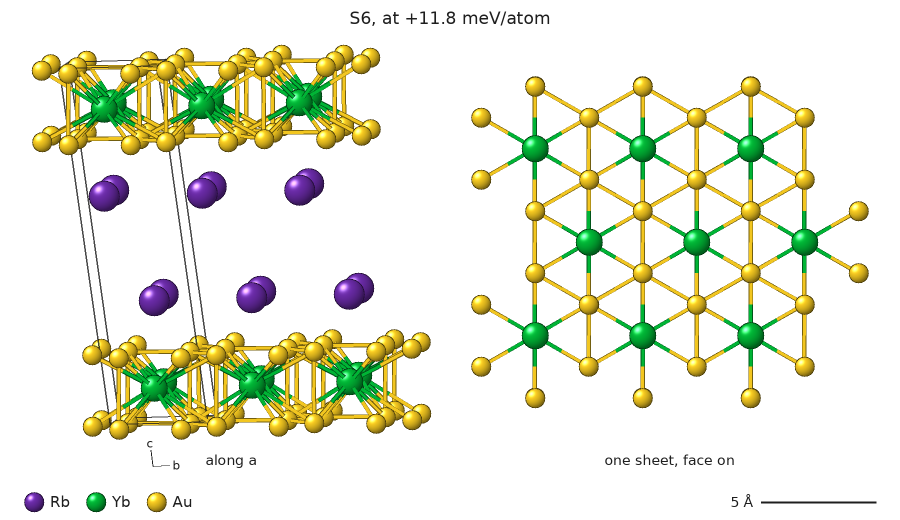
S6, at +11.8 meV/atom, seen along a (left) and as one sheet, face on (right), with its conventional cell outlined. The bonds of Rb are left out.

S7, with 10 atoms in the cell that was calculated:
P-1; a 4.704, b 4.705, c 15.694, α 95.8, β 92.5, γ 119.9
Rb 2i 0.853 0.807 0.146
Yb 2i 0.045 0.059 0.608
Au 2i 0.333 0.667 0.500
Au 2i 0.750 0.442 0.702
Au 2i 0.417 0.776 0.702
Rb has 6 Au at 3.60–3.61 Å; Yb has 12 Au at 3.08–3.20 Å; Au–Au contacts of 2.72–3.13 Å.
Volume 29.77 Å³/atom. Energy +11.8 meV/atom.
By those neighbours, the Rb polyhedra share edges with one another and form sheets; the Yb polyhedra share edges and faces with one another and form sheets. All the bonds between cations and anions together form sheets.

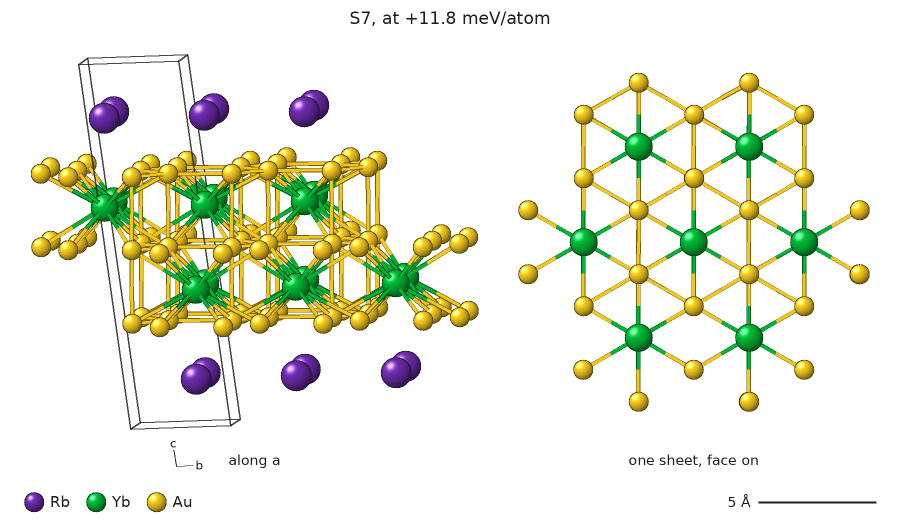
S7, at +11.8 meV/atom, seen along a (left) and as one sheet, face on (right), with its conventional cell outlined. The bonds of Rb are left out.

S8, with 10 atoms in the cell that was calculated:
P-1; a 4.704, b 4.705, c 15.709, α 93.5, β 95.1, γ 119.9
Rb 2i 0.813 0.335 0.146
Yb 2i 0.057 0.551 0.608
Au 2i 0.773 0.927 0.702
Au 2i 0.440 0.261 0.702
Au 2i 0.333 0.167 0.500
Rb has 6 Au at 3.60–3.61 Å; Yb has 12 Au at 3.08–3.20 Å; Au–Au contacts of 2.72–3.13 Å.
Volume 29.79 Å³/atom. Energy +11.9 meV/atom.
By those neighbours, the Rb polyhedra share edges with one another and form sheets; the Yb polyhedra share edges and faces with one another and form sheets. All the bonds between cations and anions together form sheets.

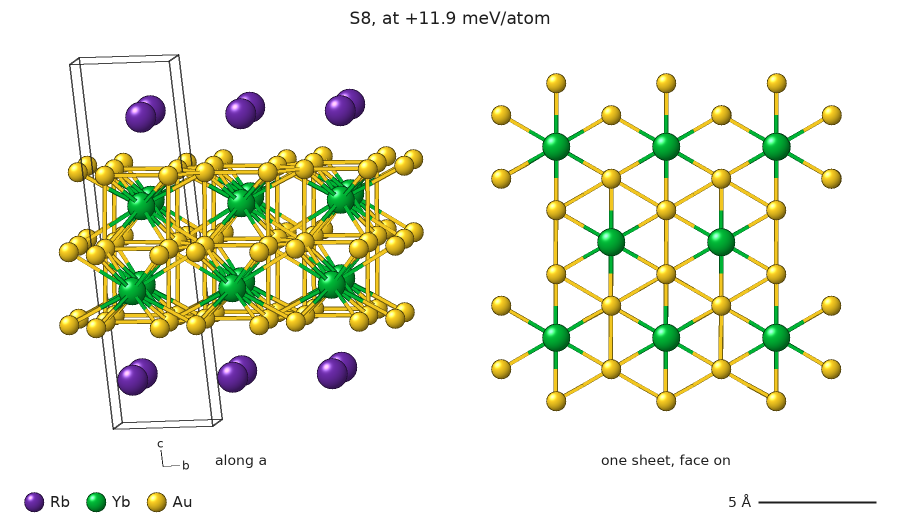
S8, at +11.9 meV/atom, seen along a (left) and as one sheet, face on (right), with its conventional cell outlined. The bonds of Rb are left out.

S9, with 10 atoms in the cell that was calculated:
P-1; a 4.704, b 4.705, c 15.710, α 95.5, β 92.0, γ 120.0
Rb 2i 0.371 0.323 0.147
Yb 2i 0.539 0.554 0.608
Au 2i 0.833 0.167 0.500
Au 2i 0.240 0.933 0.701
Au 2i 0.906 0.267 0.701
Rb has 6 Au at 3.60–3.61 Å; Yb has 12 Au at 3.08–3.20 Å; Au–Au contacts of 2.72–3.13 Å.
Volume 29.86 Å³/atom. Energy +11.9 meV/atom.
By those neighbours, the Rb polyhedra share edges with one another and form sheets; the Yb polyhedra share edges and faces with one another and form sheets. All the bonds between cations and anions together form sheets.

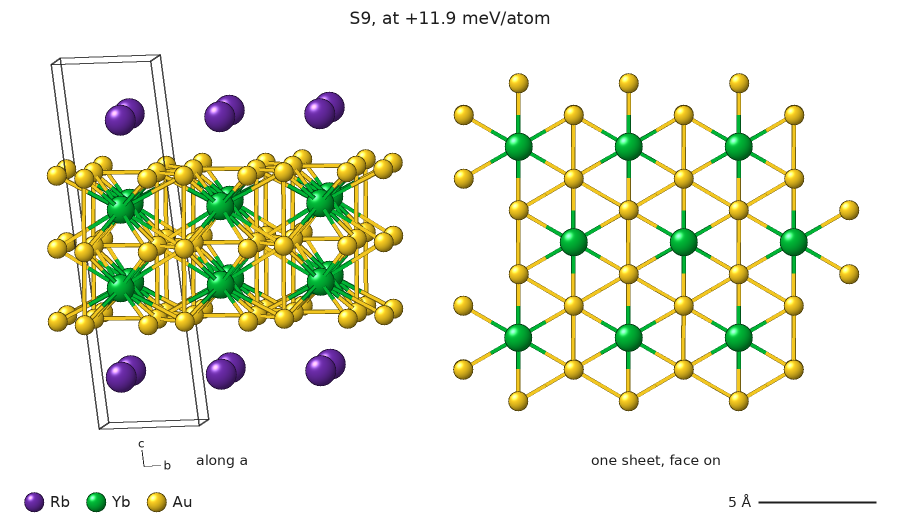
S9, at +11.9 meV/atom, seen along a (left) and as one sheet, face on (right), with its conventional cell outlined. The bonds of Rb are left out.

S10, with 10 atoms in the cell that was calculated:
P-1; a 4.705, b 4.706, c 15.713, α 95.2, β 92.7, γ 120.0
Rb 2i 0.143 0.178 0.353
Yb 2i 0.956 0.946 0.892
Au 2i 0.252 0.566 0.799
Au 2i 0.585 0.232 0.799
Au 2i 0.667 0.333 0.000
Rb has 6 Au at 3.60–3.61 Å; Yb has 12 Au at 3.08–3.20 Å; Au–Au contacts of 2.72–3.13 Å.
Volume 29.85 Å³/atom. Energy +11.9 meV/atom.
By those neighbours, the Rb polyhedra share edges with one another and form sheets; the Yb polyhedra share edges and faces with one another and form sheets. All the bonds between cations and anions together form sheets.

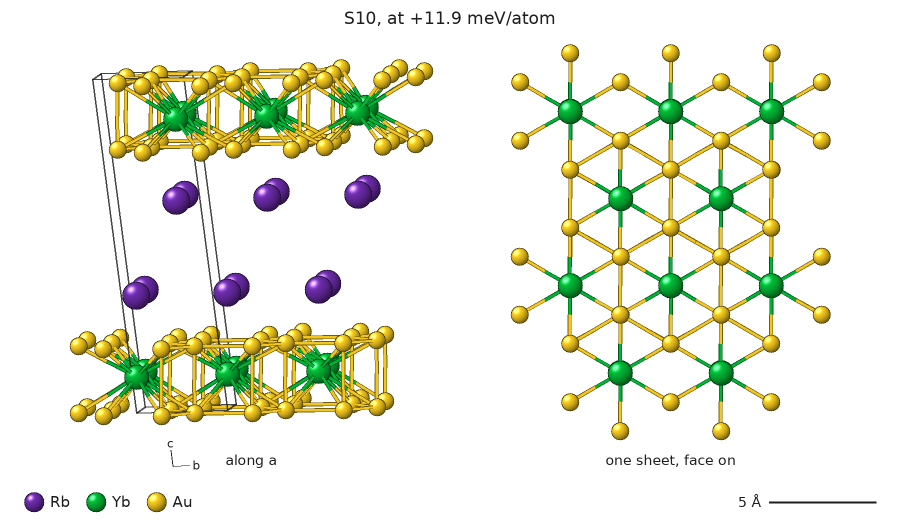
S10, at +11.9 meV/atom, seen along a (left) and as one sheet, face on (right), with its conventional cell outlined. The bonds of Rb are left out.

S11, with 10 atoms in the cell that was calculated:
C2/m; a 4.707, b 8.148, c 15.708, α 90.0, β 98.6, γ 90.0
Rb 4i 0.177 0.000 0.354
Yb 4i 0.054 0.000 0.108
Au 8j 0.399 0.167 0.798
Au 4g 0.500 0.833 0.000
Rb has 6 Au at 3.60 Å; Yb has 12 Au at 3.08–3.20 Å; Au–Au contacts of 2.72–3.13 Å.
Volume 29.78 Å³/atom. Energy +11.9 meV/atom.
By those neighbours, the Rb polyhedra share edges with one another and form sheets; the Yb polyhedra share edges and faces with one another and form sheets. All the bonds between cations and anions together form sheets.

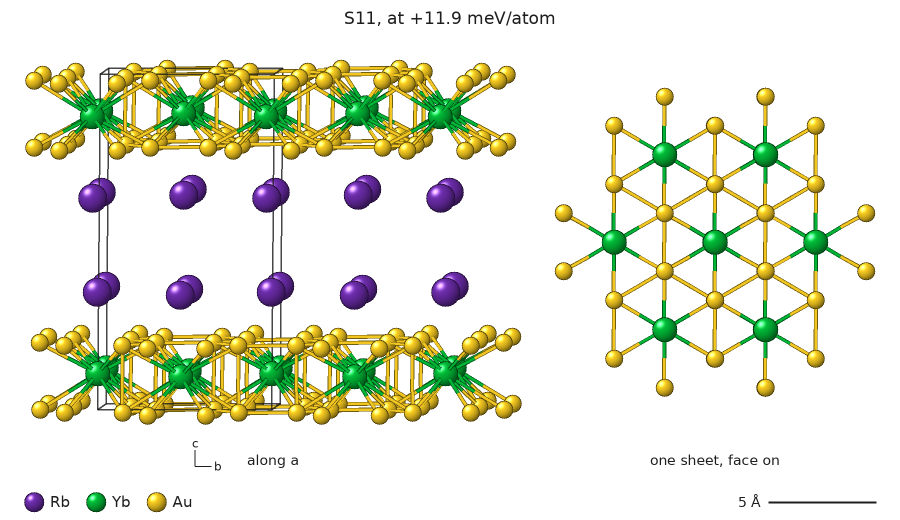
S11, at +11.9 meV/atom, seen along a (left) and as one sheet, face on (right), with its conventional cell outlined. The bonds of Rb are left out.

S12, with 10 atoms in the cell that was calculated:
P-1; a 4.705, b 4.705, c 15.698, α 94.3, β 93.2, γ 119.9
Rb 2i 0.352 0.837 0.147
Yb 2i 0.545 0.050 0.608
Au 2i 0.917 0.759 0.701
Au 2i 0.251 0.426 0.701
Au 2i 0.833 0.667 0.500
Rb has 6 Au at 3.60–3.61 Å; Yb has 12 Au at 3.08–3.20 Å; Au–Au contacts of 2.72–3.13 Å.
Volume 29.84 Å³/atom. Energy +11.9 meV/atom.
By those neighbours, the Rb polyhedra share edges with one another and form sheets; the Yb polyhedra share edges and faces with one another and form sheets. All the bonds between cations and anions together form sheets.

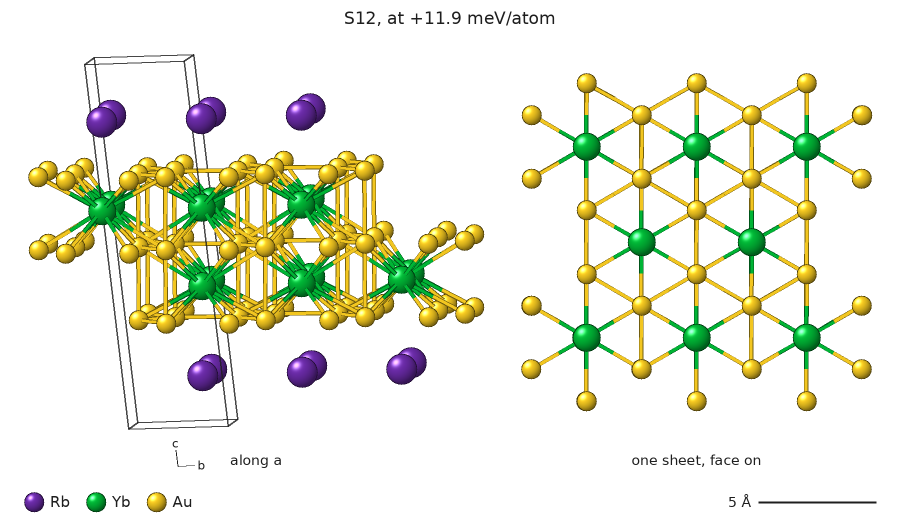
S12, at +11.9 meV/atom, seen along a (left) and as one sheet, face on (right), with its conventional cell outlined. The bonds of Rb are left out.

S13, with 10 atoms in the cell that was calculated:
C2/m; a 4.709, b 8.145, c 15.629, α 90.0, β 98.0, γ 90.0
Rb 4i 0.835 0.000 0.145
Yb 4i 0.050 0.000 0.609
Au 4h 0.500 0.833 0.500
Au 8j 0.594 0.167 0.702
Rb has 6 Au at 3.60 Å; Yb has 12 Au at 3.08–3.20 Å; Au–Au contacts of 2.72–3.13 Å.
Volume 29.68 Å³/atom. Energy +11.9 meV/atom.
By those neighbours, the Rb polyhedra share edges with one another and form sheets; the Yb polyhedra share edges and faces with one another and form sheets. All the bonds between cations and anions together form sheets.

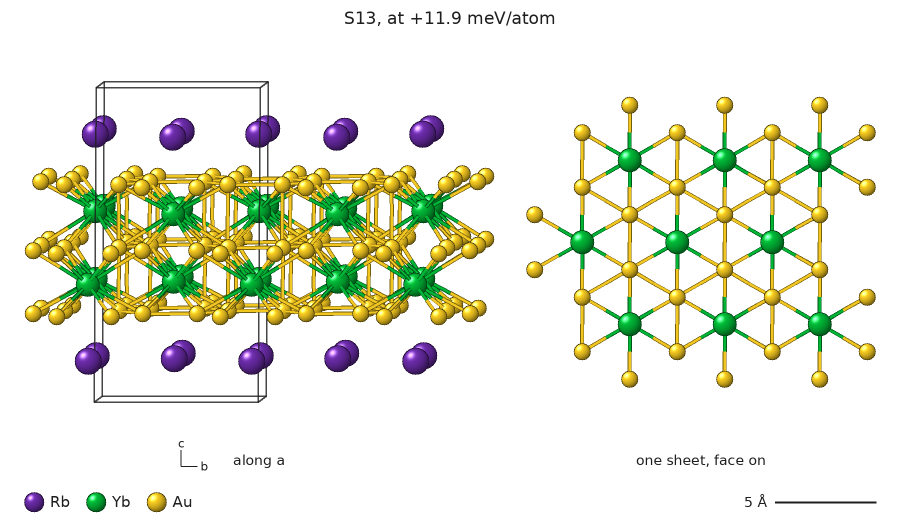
S13, at +11.9 meV/atom, seen along a (left) and as one sheet, face on (right), with its conventional cell outlined. The bonds of Rb are left out.

S14, with 10 atoms in the cell that was calculated:
P-1; a 4.704, b 4.705, c 15.674, α 93.3, β 93.6, γ 119.9
Rb 2i 0.644 0.140 0.353
Yb 2i 0.456 0.958 0.892
Au 2i 0.085 0.254 0.799
Au 2i 0.752 0.588 0.799
Au 2i 0.167 0.333 0.000
Rb has 6 Au at 3.60–3.61 Å; Yb has 12 Au at 3.08–3.20 Å; Au–Au contacts of 2.72–3.13 Å.
Volume 29.84 Å³/atom. Energy +12.0 meV/atom.
By those neighbours, the Rb polyhedra share edges with one another and form sheets; the Yb polyhedra share edges and faces with one another and form sheets. All the bonds between cations and anions together form sheets.

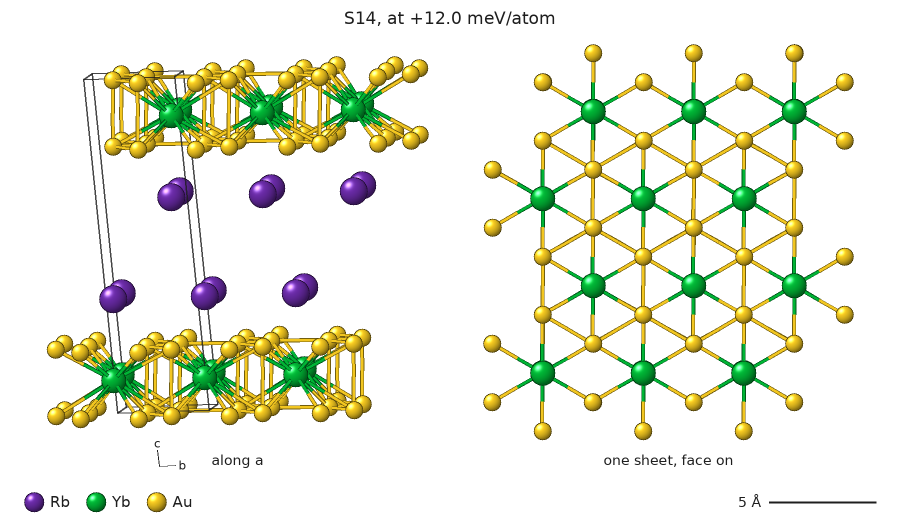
S14, at +12.0 meV/atom, seen along a (left) and as one sheet, face on (right), with its conventional cell outlined. The bonds of Rb are left out.

S15, with 10 atoms in the cell that was calculated:
P-1; a 4.704, b 4.705, c 15.676, α 94.2, β 92.3, γ 120.0
Rb 2i 0.380 0.854 0.147
Yb 2i 0.536 0.044 0.608
Au 2i 0.833 0.667 0.500
Au 2i 0.235 0.415 0.701
Au 2i 0.901 0.749 0.701
Rb has 6 Au at 3.60–3.61 Å; Yb has 12 Au at 3.08–3.20 Å; Au–Au contacts of 2.72–3.13 Å.
Volume 29.86 Å³/atom. Energy +12.0 meV/atom.
By those neighbours, the Rb polyhedra share edges with one another and form sheets; the Yb polyhedra share edges and faces with one another and form sheets. All the bonds between cations and anions together form sheets.

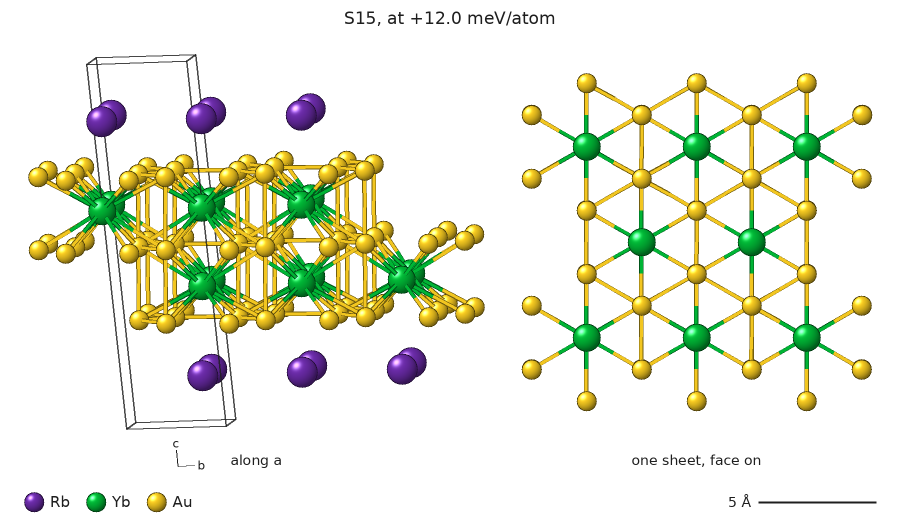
S15, at +12.0 meV/atom, seen along a (left) and as one sheet, face on (right), with its conventional cell outlined. The bonds of Rb are left out.

S16, with 20 atoms in the cell that was calculated:
Pm; a 5.574, b 4.766, c 19.358, α 90.0, β 98.2, γ 90.0
Rb 1a 0.670 0.000 0.758
Rb 1b 0.147 0.500 0.712
Rb 1a 0.423 0.000 0.262
Rb 1b 0.901 0.500 0.217
Yb 1a 0.766 0.000 0.951
Yb 1b 0.050 0.500 0.517
Yb 1a 0.520 0.000 0.457
Yb 1b 0.298 0.500 0.016
Au 1b 0.485 0.500 0.878
Au 1a 0.331 0.000 0.592
Au 1a 0.844 0.000 0.592
Au 1b 0.973 0.500 0.878
Au 1a 0.236 0.000 0.891
Au 1b 0.581 0.500 0.578
Au 1b 0.239 0.500 0.381
Au 1a 0.581 0.000 0.090
Au 1a 0.089 0.000 0.090
Au 1a 0.989 0.000 0.395
Au 1b 0.726 0.500 0.381
Au 1b 0.815 0.500 0.052
Rb has 7 to 10 Au at 3.17–4.18 Å (uncounted ones from 4.15); Yb has 10 Au at 2.87–3.38 Å; Au–Au contacts of 2.71–2.87 Å.
Volume 25.45 Å³/atom. Energy +12.7 meV/atom.
By those neighbours, the Rb polyhedra share corners, edges and faces with one another and form sheets; the Yb polyhedra share corners and faces with one another and form sheets. All the bonds between cations and anions together form a three-dimensional network.

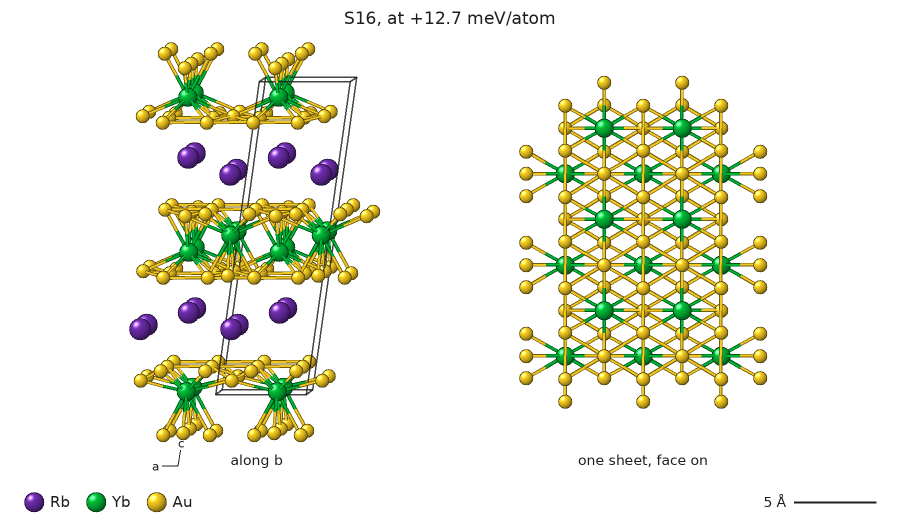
S16, at +12.7 meV/atom, seen along b (left) and as one sheet, face on (right), with its conventional cell outlined. The bonds of Rb are left out.

S17, with 10 atoms in the cell that was calculated:
P-1; a 4.705, b 4.705, c 15.749, α 91.4, β 91.0, γ 120.0
Rb 2i 0.547 0.552 0.849
Yb 2i 0.514 0.516 0.607
Au 2i 0.141 0.804 0.301
Au 2i 0.193 0.862 0.699
Au 2i 0.833 0.167 0.500
Rb has 6 Au at 3.60–3.61 Å; Yb has 12 Au at 3.08–3.20 Å; Au–Au contacts of 2.72–3.13 Å.
Volume 30.17 Å³/atom. Energy +12.7 meV/atom.
By those neighbours, the Rb polyhedra share edges with one another and form sheets; the Yb polyhedra share edges and faces with one another and form sheets. All the bonds between cations and anions together form sheets.

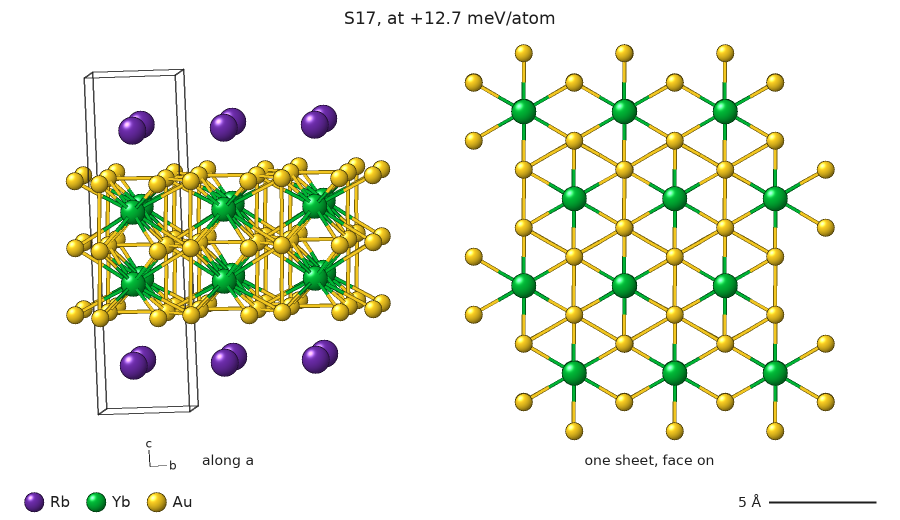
S17, at +12.7 meV/atom, seen along a (left) and as one sheet, face on (right), with its conventional cell outlined. The bonds of Rb are left out.

S18, with 10 atoms in the cell that was calculated:
P-1; a 4.704, b 4.705, c 15.751, α 92.0, β 90.1, γ 120.0
Rb 2i 0.531 0.057 0.849
Yb 2i 0.509 0.017 0.607
Au 2i 0.816 0.635 0.301
Au 2i 0.850 0.698 0.699
Au 2i 0.167 0.333 0.500
Rb has 6 Au at 3.60 Å; Yb has 12 Au at 3.08–3.20 Å; Au–Au contacts of 2.72–3.13 Å.
Volume 30.17 Å³/atom. Energy +12.7 meV/atom.

S19, with 10 atoms in the cell that was calculated:
C2/m; a 8.149, b 4.705, c 15.752, α 90.0, β 91.6, γ 90.0
Rb 4i 0.982 0.500 0.151
Yb 4i 0.505 0.000 0.607
Au 4i 0.677 0.500 0.699
Au 4i 0.843 0.000 0.699
Au 4i 0.833 0.000 0.500
Rb has 6 Au at 3.60 Å; Yb has 12 Au at 3.08–3.20 Å; Au–Au contacts of 2.72–3.13 Å.
Volume 30.18 Å³/atom. Energy +12.8 meV/atom.

S20, with 10 atoms in the cell that was calculated:
C2/m; a 4.705, b 8.148, c 15.780, α 90.0, β 91.2, γ 90.0
Rb 4i 0.475 0.000 0.652
Yb 4i 0.507 0.000 0.106
Au 8j 0.514 0.667 0.198
Au 4g 0.500 0.333 0.000
Rb has 6 Au at 3.60 Å; Yb has 12 Au at 3.08–3.20 Å; Au–Au contacts of 2.72–3.13 Å.
Volume 30.24 Å³/atom. Energy +12.8 meV/atom.

S21, with 40 atoms in the cell that was calculated:
P1; a 4.702, b 4.702, c 61.918, α 89.9, β 89.8, γ 60.0
Rb 0.493 0.530 0.161
Rb 0.171 0.168 0.229
Rb 0.832 0.834 0.475
Rb 0.839 0.833 0.297
Rb 0.124 0.260 0.727
Rb 0.132 0.261 0.549
Rb 0.499 0.532 0.981
Rb 0.505 0.533 0.801
Yb 0.497 0.532 0.045
Yb 0.495 0.531 0.100
Yb 0.836 0.834 0.359
Yb 0.834 0.834 0.413
Yb 0.129 0.261 0.611
Yb 0.127 0.260 0.665
Yb 0.503 0.532 0.862
Yb 0.501 0.532 0.917
Au 0.162 0.198 0.073
Au 0.829 0.865 0.073
Au 0.831 0.865 0.022
Au 0.164 0.199 0.022
Au 0.827 0.865 0.123
Au 0.161 0.198 0.123
Au 0.502 0.500 0.386
Au 0.169 0.167 0.386
Au 0.171 0.167 0.335
Au 0.504 0.500 0.336
Au 0.167 0.167 0.437
Au 0.500 0.500 0.437
Au 0.795 0.927 0.638
Au 0.461 0.594 0.638
Au 0.463 0.594 0.587
Au 0.797 0.927 0.587
Au 0.459 0.594 0.688
Au 0.792 0.927 0.688
Au 0.169 0.199 0.889
Au 0.835 0.866 0.889
Au 0.837 0.866 0.839
Au 0.171 0.199 0.839
Au 0.834 0.865 0.940
Au 0.167 0.199 0.940
Rb has 0 to 12 Au at 3.60–3.72 Å; Yb has 12 Au at 3.07–3.21 Å; Au–Au contacts of 2.71–3.13 Å.
Volume 29.64 Å³/atom. Energy +16.1 meV/atom.
By those neighbours, the Rb polyhedra share edges and faces with one another and form isolated groups and sheets; the Yb polyhedra share edges and faces with one another and form sheets. All the bonds between cations and anions together form isolated groups and sheets.

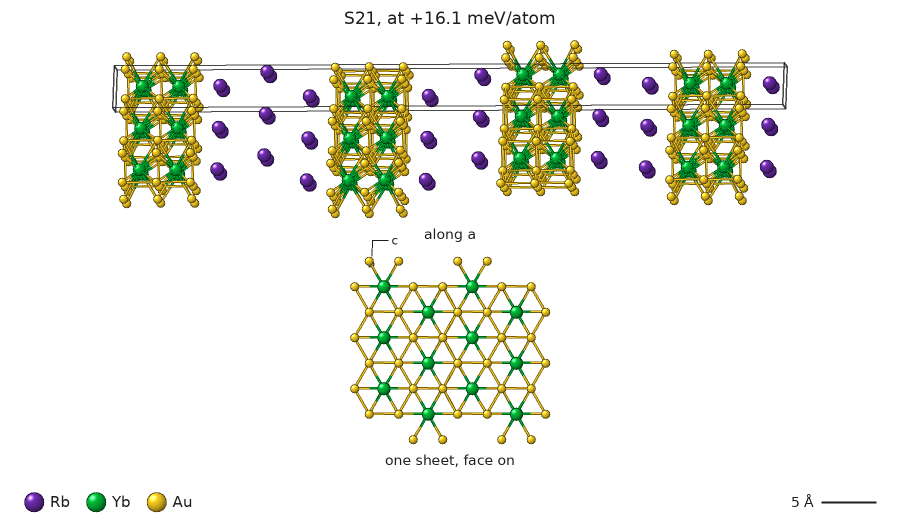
S21, at +16.1 meV/atom, seen along a (above) and as one sheet, face on (below), with its conventional cell outlined. The bonds of Rb are left out.

S22, with 40 atoms in the cell that was calculated:
P1; a 4.701, b 4.702, c 61.938, α 88.9, β 88.1, γ 60.0
Rb 0.310 0.590 0.838
Rb 0.835 0.108 0.769
Rb 0.593 0.809 0.524
Rb 0.514 0.802 0.701
Rb 0.234 0.076 0.271
Rb 0.152 0.073 0.449
Rb 0.238 0.584 0.018
Rb 0.165 0.580 0.198
Yb 0.263 0.586 0.954
Yb 0.285 0.588 0.899
Yb 0.540 0.805 0.640
Yb 0.564 0.808 0.585
Yb 0.181 0.074 0.387
Yb 0.206 0.075 0.333
Yb 0.191 0.580 0.137
Yb 0.214 0.582 0.082
Au 0.941 0.254 0.926
Au 0.607 0.920 0.926
Au 0.586 0.918 0.977
Au 0.920 0.252 0.977
Au 0.628 0.922 0.876
Au 0.962 0.255 0.876
Au 0.219 0.473 0.613
Au 0.885 0.140 0.613
Au 0.863 0.138 0.663
Au 0.197 0.471 0.663
Au 0.908 0.142 0.562
Au 0.241 0.475 0.562
Au 0.860 0.741 0.360
Au 0.527 0.408 0.360
Au 0.504 0.406 0.411
Au 0.838 0.740 0.411
Au 0.550 0.409 0.310
Au 0.883 0.742 0.310
Au 0.869 0.248 0.110
Au 0.536 0.914 0.110
Au 0.515 0.913 0.160
Au 0.848 0.246 0.160
Au 0.557 0.915 0.059
Au 0.890 0.249 0.059
Rb has 0 to 12 Au at 3.59–3.73 Å; Yb has 12 Au at 3.06–3.21 Å; Au–Au contacts of 2.71–3.13 Å.
Volume 29.63 Å³/atom. Energy +16.2 meV/atom.
By those neighbours, the Rb polyhedra share edges and faces with one another and form isolated groups and sheets; the Yb polyhedra share edges and faces with one another and form sheets. All the bonds between cations and anions together form isolated groups and sheets.

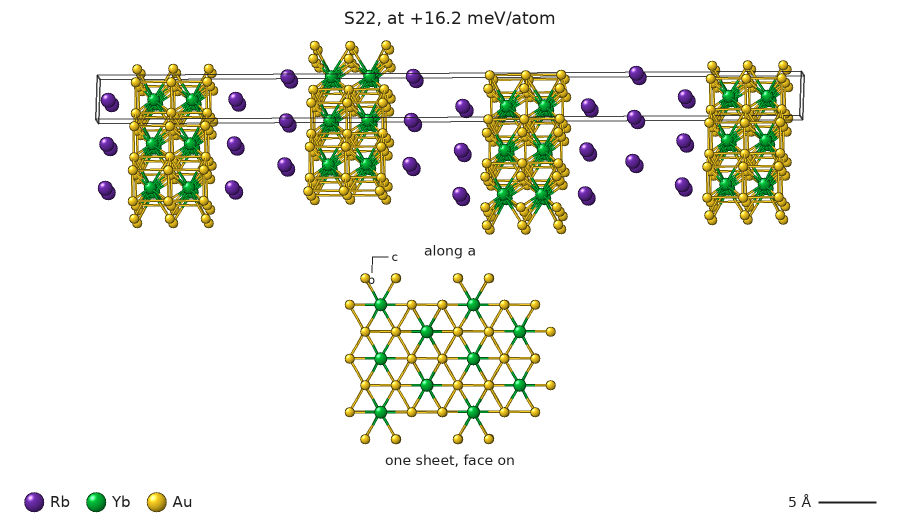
S22, at +16.2 meV/atom, seen along a (above) and as one sheet, face on (below), with its conventional cell outlined. The bonds of Rb are left out.

S23, with 40 atoms in the cell that was calculated:
P1; a 4.701, b 4.703, c 62.075, α 88.8, β 87.9, γ 60.0
Rb 0.481 0.864 0.177
Rb 0.194 0.650 0.497
Rb 0.720 0.139 0.428
Rb 0.804 0.145 0.251
Rb 0.063 0.154 0.743
Rb 0.145 0.161 0.566
Rb 0.564 0.872 0.997
Rb 0.646 0.880 0.817
Yb 0.535 0.869 0.061
Yb 0.510 0.867 0.115
Yb 0.774 0.143 0.313
Yb 0.749 0.141 0.367
Yb 0.116 0.159 0.627
Yb 0.092 0.156 0.682
Yb 0.617 0.878 0.879
Yb 0.593 0.876 0.933
Au 0.189 0.535 0.088
Au 0.855 0.202 0.088
Au 0.878 0.204 0.038
Au 0.212 0.537 0.038
Au 0.832 0.199 0.139
Au 0.165 0.533 0.139
Au 0.428 0.809 0.340
Au 0.095 0.476 0.340
Au 0.119 0.477 0.289
Au 0.452 0.811 0.289
Au 0.071 0.474 0.390
Au 0.404 0.807 0.390
Au 0.771 0.824 0.654
Au 0.437 0.491 0.654
Au 0.460 0.493 0.604
Au 0.794 0.826 0.604
Au 0.414 0.489 0.705
Au 0.747 0.822 0.705
Au 0.272 0.543 0.906
Au 0.939 0.210 0.906
Au 0.962 0.212 0.855
Au 0.295 0.546 0.855
Au 0.915 0.208 0.956
Au 0.249 0.541 0.956
Rb has 0 to 12 Au at 3.60–3.72 Å; Yb has 12 Au at 3.07–3.21 Å; Au–Au contacts of 2.71–3.13 Å.
Volume 29.70 Å³/atom. Energy +16.2 meV/atom.
By those neighbours, the Rb polyhedra share edges and faces with one another and form isolated groups and sheets; the Yb polyhedra share edges and faces with one another and form sheets. All the bonds between cations and anions together form isolated groups and sheets.

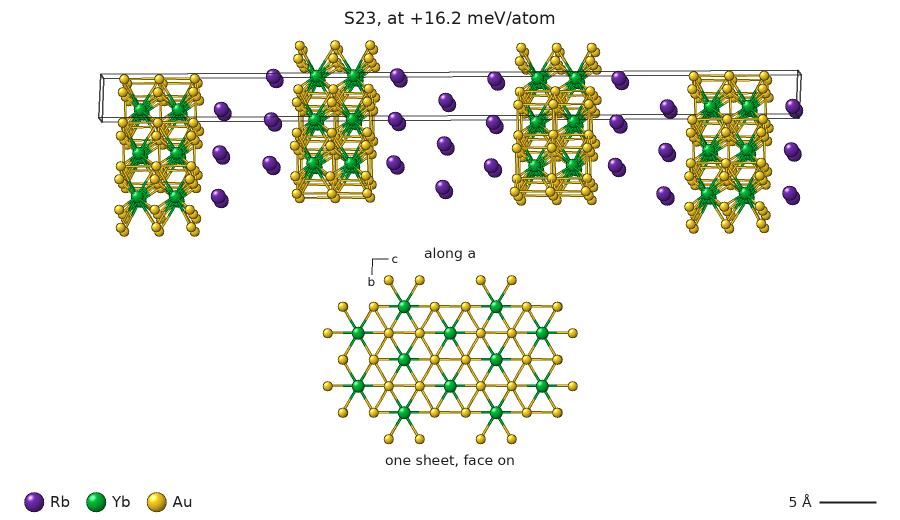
S23, at +16.2 meV/atom, seen along a (above) and as one sheet, face on (below), with its conventional cell outlined. The bonds of Rb are left out.

S24, with 20 atoms in the cell that was calculated:
Cm; a 8.138, b 4.699, c 30.740, α 90.0, β 90.1, γ 90.0
Rb 2a 0.346 0.000 0.865
Rb 2a 0.345 0.000 0.502
Rb 2a 0.007 0.000 0.002
Rb 2a 0.343 0.000 0.138
Yb 2a 0.345 0.000 0.631
Yb 2a 0.346 0.000 0.740
Yb 2a 0.344 0.000 0.263
Yb 2a 0.344 0.000 0.373
Au 2a 0.012 0.000 0.584
Au 2a 0.678 0.000 0.584
Au 2a 0.679 0.000 0.686
Au 2a 0.679 0.000 0.788
Au 2a 0.013 0.000 0.788
Au 2a 0.012 0.000 0.686
Au 2a 0.010 0.000 0.215
Au 2a 0.677 0.000 0.215
Au 2a 0.677 0.000 0.317
Au 2a 0.678 0.000 0.419
Au 2a 0.011 0.000 0.419
Au 2a 0.011 0.000 0.317
Rb has 0 to 12 Au at 3.60–3.72 Å; Yb has 12 Au at 3.07–3.20 Å; Au–Au contacts of 2.71–3.13 Å.
Volume 29.38 Å³/atom. Energy +20.3 meV/atom.

S25, with 20 atoms in the cell that was calculated:
P1; a 4.697, b 4.698, c 30.796, α 88.8, β 88.6, γ 60.0
Rb 0.275 0.617 0.868
Rb 0.318 0.648 0.505
Rb 0.675 0.022 0.006
Rb 0.360 0.679 0.142
Yb 0.302 0.636 0.634
Yb 0.289 0.627 0.744
Yb 0.346 0.669 0.266
Yb 0.334 0.659 0.376
Au 0.641 0.973 0.588
Au 0.974 0.307 0.588
Au 0.962 0.298 0.689
Au 0.950 0.290 0.791
Au 0.617 0.956 0.791
Au 0.629 0.965 0.689
Au 0.685 0.006 0.219
Au 0.019 0.339 0.219
Au 0.007 0.330 0.321
Au 0.995 0.321 0.423
Au 0.661 0.988 0.423
Au 0.673 0.997 0.321
Rb has 0 to 12 Au at 3.60–3.72 Å; Yb has 12 Au at 3.06–3.21 Å; Au–Au contacts of 2.71–3.13 Å.
Volume 29.42 Å³/atom. Energy +20.4 meV/atom.

S26, with 40 atoms in the cell that was calculated:
P1; a 4.699, b 4.699, c 61.782, α 90.4, β 90.2, γ 120.0
Rb 0.596 0.818 0.872
Rb 0.942 0.492 0.803
Rb 0.899 0.479 0.490
Rb 0.917 0.500 0.668
Rb 0.278 0.163 0.737
Rb 0.652 0.894 0.417
Rb 0.614 0.841 0.053
Rb 0.633 0.869 0.236
Yb 0.607 0.832 0.988
Yb 0.602 0.825 0.934
Yb 0.910 0.493 0.606
Yb 0.905 0.487 0.552
Yb 0.646 0.887 0.355
Yb 0.640 0.879 0.300
Yb 0.626 0.858 0.171
Yb 0.620 0.850 0.117
Au 0.938 0.495 0.961
Au 0.271 0.162 0.961
Au 0.276 0.168 0.011
Au 0.943 0.501 0.011
Au 0.266 0.155 0.910
Au 0.933 0.489 0.910
Au 0.241 0.156 0.579
Au 0.574 0.823 0.579
Au 0.579 0.829 0.630
Au 0.246 0.162 0.630
Au 0.569 0.817 0.528
Au 0.236 0.150 0.528
Au 0.976 0.550 0.328
Au 0.310 0.216 0.328
Au 0.315 0.223 0.378
Au 0.982 0.556 0.378
Au 0.304 0.209 0.277
Au 0.971 0.543 0.277
Au 0.956 0.521 0.144
Au 0.290 0.188 0.144
Au 0.295 0.194 0.195
Au 0.962 0.528 0.195
Au 0.285 0.180 0.093
Au 0.951 0.514 0.094
Rb has 0 to 12 Au at 3.60–3.72 Å; Yb has 12 Au at 3.07–3.20 Å; Au–Au contacts of 2.71–3.14 Å.
Volume 29.53 Å³/atom. Energy +20.7 meV/atom.

S27, with 40 atoms in the cell that was calculated:
P1; a 4.698, b 4.698, c 61.891, α 90.7, β 90.2, γ 120.0
Rb 0.129 0.226 0.873
Rb 0.634 0.690 0.803
Rb 0.293 0.977 0.490
Rb 0.320 0.022 0.668
Rb 0.975 0.351 0.737
Rb 0.220 0.346 0.417
Rb 0.161 0.268 0.053
Rb 0.191 0.305 0.236
Yb 0.149 0.254 0.989
Yb 0.139 0.241 0.935
Yb 0.310 0.007 0.606
Yb 0.302 0.993 0.552
Yb 0.211 0.330 0.355
Yb 0.202 0.317 0.300
Yb 0.181 0.293 0.172
Yb 0.173 0.281 0.117
Au 0.477 0.914 0.962
Au 0.811 0.581 0.962
Au 0.820 0.592 0.012
Au 0.486 0.926 0.012
Au 0.802 0.569 0.911
Au 0.468 0.903 0.911
Au 0.639 0.667 0.579
Au 0.972 0.334 0.579
Au 0.980 0.346 0.630
Au 0.647 0.679 0.630
Au 0.965 0.321 0.528
Au 0.631 0.654 0.528
Au 0.540 0.990 0.328
Au 0.874 0.657 0.328
Au 0.882 0.669 0.378
Au 0.548 0.002 0.378
Au 0.865 0.646 0.277
Au 0.532 0.979 0.277
Au 0.510 0.954 0.145
Au 0.844 0.621 0.145
Au 0.852 0.631 0.195
Au 0.518 0.965 0.195
Au 0.835 0.610 0.094
Au 0.502 0.943 0.094
Rb has 0 to 12 Au at 3.59–3.72 Å; Yb has 12 Au at 3.06–3.21 Å; Au–Au contacts of 2.71–3.14 Å.
Volume 29.58 Å³/atom. Energy +20.9 meV/atom.

S28, with 20 atoms in the cell that was calculated:
Pmm2; a 4.784, b 19.088, c 5.519, α 90.0, β 90.0, γ 90.0
Rb 2g 0.000 0.390 0.248
Rb 2h 0.500 0.337 0.749
Yb 2g 0.000 0.915 0.251
Yb 2h 0.500 0.861 0.751
Au 2g 0.000 0.219 0.994
Au 2g 0.000 0.781 0.507
Au 1d 0.500 0.500 0.003
Au 1c 0.500 0.000 0.493
Au 1c 0.500 0.000 0.009
Au 2h 0.500 0.203 0.250
Au 1d 0.500 0.500 0.494
Au 1b 0.000 0.500 0.748
Au 1a 0.000 0.000 0.751
Rb has 8 or 10 Au at 3.42–3.93 Å; Yb has 10 Au at 2.92–3.58 Å; Au–Au contacts of 2.67–2.85 Å.
Volume 25.20 Å³/atom. Energy +21.6 meV/atom.

S29, with 40 atoms in the cell that was calculated:
P1; a 4.696, b 4.696, c 61.836, α 89.6, β 89.7, γ 60.0
Rb 0.267 0.335 0.127
Rb 0.948 0.966 0.195
Rb 0.964 0.905 0.508
Rb 0.968 0.919 0.330
Rb 0.621 0.620 0.261
Rb 0.280 0.381 0.581
Rb 0.272 0.356 0.893
Rb 0.275 0.367 0.762
Yb 0.269 0.346 0.011
Yb 0.268 0.341 0.065
Yb 0.967 0.913 0.392
Yb 0.966 0.909 0.446
Yb 0.278 0.377 0.643
Yb 0.277 0.373 0.698
Yb 0.273 0.361 0.827
Yb 0.270 0.350 0.957
Au 0.935 0.010 0.037
Au 0.602 0.677 0.037
Au 0.603 0.681 0.985
Au 0.936 0.015 0.985
Au 0.601 0.673 0.088
Au 0.934 0.006 0.088
Au 0.633 0.578 0.419
Au 0.300 0.244 0.419
Au 0.301 0.248 0.368
Au 0.634 0.582 0.368
Au 0.299 0.240 0.470
Au 0.632 0.574 0.470
Au 0.944 0.042 0.670
Au 0.611 0.708 0.670
Au 0.612 0.712 0.620
Au 0.945 0.045 0.620
Au 0.609 0.704 0.721
Au 0.943 0.037 0.721
Au 0.939 0.026 0.852
Au 0.606 0.692 0.852
Au 0.607 0.697 0.803
Au 0.940 0.030 0.803
Au 0.604 0.686 0.934
Au 0.938 0.019 0.934
Rb has 0 to 12 Au at 3.60–3.71 Å; Yb has 12 Au at 3.06–3.22 Å; Au–Au contacts of 2.71–3.14 Å.
Volume 29.52 Å³/atom. Energy +22.5 meV/atom.

S30, with 20 atoms in the cell that was calculated:
P1; a 4.692, b 4.692, c 30.921, α 85.8, β 85.7, γ 60.0
Rb 0.869 0.384 0.860
Rb 0.025 0.534 0.390
Rb 0.502 0.996 0.996
Rb 0.112 0.615 0.133
Yb 0.946 0.458 0.627
Yb 0.910 0.424 0.736
Yb 0.983 0.493 0.518
Yb 0.070 0.575 0.259
Au 0.630 0.142 0.575
Au 0.297 0.808 0.575
Au 0.262 0.775 0.680
Au 0.227 0.742 0.783
Au 0.561 0.075 0.783
Au 0.595 0.108 0.680
Au 0.753 0.257 0.208
Au 0.420 0.924 0.208
Au 0.386 0.892 0.308
Au 0.331 0.841 0.472
Au 0.665 0.174 0.472
Au 0.720 0.226 0.308
Rb has 0 to 12 Au at 3.58–3.71 Å; Yb has 12 Au at 3.06–3.22 Å; Au–Au contacts of 2.71–3.08 Å.
Volume 29.37 Å³/atom. Energy +23.1 meV/atom.

S31, with 20 atoms in the cell that was calculated:
P1; a 4.692, b 4.692, c 30.935, α 86.8, β 86.7, γ 60.0
Rb 0.917 0.426 0.858
Rb 0.038 0.540 0.389
Rb 0.469 0.979 0.996
Rb 0.104 0.600 0.132
Yb 0.977 0.484 0.626
Yb 0.949 0.457 0.734
Yb 0.005 0.510 0.518
Yb 0.072 0.570 0.259
Au 0.657 0.164 0.574
Au 0.324 0.830 0.574
Au 0.297 0.804 0.679
Au 0.271 0.779 0.782
Au 0.604 0.112 0.782
Au 0.630 0.138 0.679
Au 0.752 0.249 0.208
Au 0.418 0.915 0.208
Au 0.392 0.891 0.308
Au 0.350 0.855 0.471
Au 0.684 0.188 0.471
Au 0.726 0.225 0.308
Rb has 0 to 12 Au at 3.57–3.72 Å; Yb has 12 Au at 3.06–3.22 Å; Au–Au contacts of 2.71–3.08 Å.
Volume 29.43 Å³/atom. Energy +23.2 meV/atom.

S32, with 40 atoms in the cell that was calculated:
P1; a 4.694, b 4.695, c 61.942, α 88.9, β 88.4, γ 60.0
Rb 0.603 0.919 0.909
Rb 0.627 0.924 0.837
Rb 0.031 0.216 0.769
Rb 0.832 0.862 0.523
Rb 0.775 0.849 0.701
Rb 0.150 0.287 0.271
Rb 0.095 0.268 0.449
Rb 0.512 0.894 0.197
Yb 0.582 0.915 0.973
Yb 0.796 0.853 0.639
Yb 0.813 0.857 0.585
Yb 0.114 0.274 0.387
Yb 0.131 0.280 0.333
Yb 0.530 0.901 0.135
Yb 0.547 0.907 0.081
Yb 0.564 0.911 0.027
Au 0.256 0.584 0.950
Au 0.923 0.250 0.950
Au 0.239 0.580 0.001
Au 0.906 0.246 0.001
Au 0.949 0.255 0.871
Au 0.282 0.588 0.871
Au 0.471 0.521 0.612
Au 0.138 0.188 0.612
Au 0.121 0.184 0.663
Au 0.455 0.518 0.663
Au 0.153 0.192 0.561
Au 0.487 0.525 0.561
Au 0.789 0.944 0.360
Au 0.456 0.610 0.360
Au 0.440 0.605 0.411
Au 0.774 0.939 0.411
Au 0.472 0.616 0.309
Au 0.805 0.949 0.309
Au 0.205 0.571 0.107
Au 0.872 0.237 0.107
Au 0.856 0.233 0.158
Au 0.189 0.566 0.158
Au 0.222 0.576 0.054
Au 0.889 0.242 0.054
Rb has 0 to 12 Au at 3.46–3.71 Å; Yb has 12 Au at 3.06–3.22 Å; Au–Au contacts of 2.71–3.14 Å.
Volume 29.55 Å³/atom. Energy +23.8 meV/atom.

S33, with 60 atoms in the cell that was calculated:
P1; a 4.700, b 4.700, c 92.935, α 89.4, β 90.0, γ 60.0
Rb 0.101 0.653 0.773
Rb 0.384 0.040 0.940
Rb 0.120 0.620 0.891
Rb 0.537 0.217 0.723
Rb 0.656 0.509 0.443
Rb 0.518 0.253 0.605
Rb 0.007 0.808 0.557
Rb 0.034 0.031 0.393
Rb 0.673 0.768 0.108
Rb 0.015 0.067 0.273
Rb 0.678 0.744 0.228
Rb 0.395 0.012 0.058
Yb 0.108 0.641 0.814
Yb 0.389 0.030 0.981
Yb 0.114 0.631 0.850
Yb 0.531 0.229 0.682
Yb 0.662 0.497 0.484
Yb 0.525 0.240 0.646
Yb 0.667 0.486 0.520
Yb 0.028 0.044 0.352
Yb 0.675 0.760 0.149
Yb 0.022 0.055 0.316
Yb 0.676 0.752 0.186
Yb 0.393 0.021 0.017
Au 0.444 0.969 0.832
Au 0.057 0.692 0.999
Au 0.777 0.303 0.832
Au 0.724 0.359 0.999
Au 0.720 0.367 0.965
Au 0.772 0.312 0.798
Au 0.200 0.891 0.698
Au 0.449 0.960 0.865
Au 0.866 0.558 0.698
Au 0.782 0.294 0.865
Au 0.439 0.979 0.798
Au 0.053 0.701 0.965
Au 0.998 0.825 0.501
Au 0.195 0.901 0.664
Au 0.332 0.158 0.503
Au 0.861 0.567 0.664
Au 0.856 0.578 0.630
Au 0.327 0.168 0.468
Au 0.696 0.706 0.368
Au 0.346 0.406 0.251
Au 0.363 0.373 0.368
Au 0.336 0.148 0.534
Au 0.993 0.835 0.468
Au 0.190 0.911 0.630
Au 0.009 0.089 0.167
Au 0.692 0.716 0.334
Au 0.342 0.423 0.167
Au 0.358 0.383 0.334
Au 0.353 0.393 0.300
Au 0.340 0.430 0.134
Au 0.061 0.683 0.032
Au 0.011 0.082 0.201
Au 0.728 0.350 0.032
Au 0.345 0.415 0.201
Au 0.007 0.097 0.134
Au 0.686 0.726 0.301
Rb has 3 to 9 Au at 3.41–3.74 Å; Yb has 9 or 12 Au at 3.02–3.23 Å; Au–Au contacts of 2.71–3.14 Å.
Volume 29.64 Å³/atom. Energy +24.6 meV/atom.

S34, with 10 atoms in the cell that was calculated:
Pm; a 5.602, b 4.757, c 10.004, α 90.0, β 106.0, γ 90.0
Rb 1a 0.256 0.000 0.531
Rb 1b 0.715 0.500 0.446
Yb 1a 0.961 0.000 0.931
Yb 1b 0.525 0.500 0.062
Au 1a 0.840 0.000 0.206
Au 1b 0.643 0.500 0.785
Au 1b 0.134 0.500 0.785
Au 1a 0.353 0.000 0.206
Au 1b 0.084 0.500 0.182
Au 1a 0.426 0.000 0.862
Rb has 7 or 8 Au at 3.18–3.78 Å; Yb has 10 Au at 2.88–3.39 Å; Au–Au contacts of 2.73–2.87 Å.
Volume 25.62 Å³/atom. Energy +24.7 meV/atom.

S35, with 40 atoms in the cell that was calculated:
P1; a 4.690, b 4.690, c 61.934, α 90.0, β 89.9, γ 60.0
Rb 0.498 0.530 0.148
Rb 0.169 0.182 0.215
Rb 0.834 0.842 0.355
Rb 0.829 0.844 0.483
Rb 0.837 0.842 0.282
Rb 0.123 0.259 0.735
Rb 0.130 0.257 0.556
Rb 0.510 0.525 0.808
Yb 0.502 0.529 0.032
Yb 0.500 0.529 0.086
Yb 0.832 0.843 0.420
Yb 0.127 0.258 0.618
Yb 0.125 0.259 0.673
Yb 0.508 0.526 0.870
Yb 0.506 0.527 0.924
Yb 0.504 0.528 0.978
Au 0.167 0.196 0.058
Au 0.834 0.863 0.058
Au 0.836 0.862 0.005
Au 0.169 0.195 0.005
Au 0.832 0.863 0.109
Au 0.165 0.196 0.110
Au 0.499 0.509 0.395
Au 0.166 0.176 0.395
Au 0.169 0.175 0.317
Au 0.502 0.509 0.317
Au 0.164 0.176 0.445
Au 0.498 0.510 0.445
Au 0.793 0.925 0.645
Au 0.460 0.592 0.645
Au 0.462 0.591 0.595
Au 0.795 0.924 0.595
Au 0.458 0.592 0.696
Au 0.791 0.926 0.696
Au 0.174 0.193 0.898
Au 0.840 0.860 0.898
Au 0.842 0.859 0.847
Au 0.176 0.192 0.847
Au 0.838 0.861 0.951
Au 0.171 0.194 0.951
Rb has 0 to 12 Au at 3.46–3.69 Å; Yb has 12 Au at 3.08–3.20 Å; Au–Au contacts of 2.71–3.15 Å.
Volume 29.50 Å³/atom. Energy +25.3 meV/atom.

S36, with 40 atoms in the cell that was calculated:
P1; a 4.690, b 4.691, c 61.957, α 89.2, β 89.4, γ 60.0
Rb 0.696 0.513 0.853
Rb 0.008 0.872 0.784
Rb 0.353 0.214 0.644
Rb 0.358 0.235 0.516
Rb 0.349 0.203 0.717
Rb 0.799 0.839 0.264
Rb 0.789 0.808 0.443
Rb 0.682 0.453 0.192
Yb 0.693 0.492 0.969
Yb 0.694 0.502 0.915
Yb 0.357 0.223 0.579
Yb 0.791 0.819 0.381
Yb 0.795 0.829 0.326
Yb 0.686 0.464 0.130
Yb 0.688 0.474 0.076
Yb 0.691 0.483 0.022
Au 0.027 0.830 0.942
Au 0.360 0.163 0.942
Au 0.358 0.154 0.996
Au 0.025 0.821 0.996
Au 0.362 0.172 0.891
Au 0.028 0.839 0.891
Au 0.689 0.553 0.604
Au 0.022 0.886 0.604
Au 0.017 0.876 0.682
Au 0.684 0.542 0.682
Au 0.024 0.894 0.554
Au 0.691 0.561 0.554
Au 0.126 0.157 0.353
Au 0.460 0.491 0.353
Au 0.457 0.482 0.404
Au 0.124 0.149 0.404
Au 0.462 0.500 0.303
Au 0.129 0.166 0.303
Au 0.021 0.802 0.103
Au 0.354 0.136 0.103
Au 0.352 0.127 0.154
Au 0.018 0.793 0.154
Au 0.356 0.145 0.049
Au 0.023 0.811 0.049
Rb has 0 to 12 Au at 3.46–3.70 Å; Yb has 12 Au at 3.08–3.20 Å; Au–Au contacts of 2.71–3.15 Å.
Volume 29.51 Å³/atom. Energy +25.4 meV/atom.

S37, with 60 atoms in the cell that was calculated:
P1; a 4.701, b 12.407, c 31.435, α 82.6, β 86.4, γ 79.1
Rb 0.891 0.401 0.676
Rb 0.903 0.777 0.177
Rb 0.983 0.513 0.323
Rb 0.668 0.545 0.822
Rb 0.557 0.068 0.676
Rb 0.574 0.435 0.176
Rb 0.655 0.167 0.323
Rb 0.335 0.212 0.822
Rb 0.224 0.734 0.677
Rb 0.245 0.095 0.178
Rb 0.309 0.851 0.321
Rb 0.001 0.878 0.822
Yb 0.924 0.438 0.553
Yb 0.941 0.805 0.053
Yb 0.951 0.476 0.445
Yb 0.635 0.507 0.945
Yb 0.590 0.106 0.553
Yb 0.607 0.473 0.053
Yb 0.619 0.139 0.445
Yb 0.302 0.174 0.945
Yb 0.256 0.773 0.554
Yb 0.273 0.142 0.053
Yb 0.286 0.802 0.446
Yb 0.969 0.840 0.945
Au 0.493 0.345 0.499
Au 0.399 0.935 0.999
Au 0.049 0.234 0.498
Au 0.510 0.712 0.999
Au 0.039 0.570 0.101
Au 0.022 0.202 0.600
Au 0.092 0.633 0.898
Au 0.076 0.264 0.398
Au 0.204 0.410 0.898
Au 0.519 0.378 0.398
Au 0.467 0.313 0.600
Au 0.817 0.015 0.098
Au 0.160 0.011 0.500
Au 0.066 0.601 0.999
Au 0.716 0.899 0.499
Au 0.177 0.379 0.999
Au 0.150 0.348 0.101
Au 0.688 0.869 0.601
Au 0.759 0.299 0.898
Au 0.745 0.922 0.401
Au 0.870 0.077 0.898
Au 0.187 0.039 0.399
Au 0.133 0.980 0.600
Au 0.483 0.681 0.101
Au 0.826 0.677 0.502
Au 0.732 0.268 0.999
Au 0.382 0.567 0.499
Au 0.844 0.046 0.999
Au 0.373 0.904 0.099
Au 0.355 0.536 0.600
Au 0.426 0.966 0.898
Au 0.406 0.605 0.399
Au 0.537 0.743 0.898
Au 0.777 0.972 0.250
Au 0.800 0.646 0.601
Au 0.705 0.237 0.100
Rb has 5 to 8 Au at 3.45–3.69 Å; Yb has 10 to 12 Au at 2.98–3.22 Å; Au–Au contacts of 2.71–3.14 Å.
Volume 29.73 Å³/atom. Energy +25.5 meV/atom.

S38, with 60 atoms in the cell that was calculated:
P1; a 4.700, b 12.408, c 31.461, α 96.5, β 93.7, γ 100.9
Rb 0.127 0.401 0.680
Rb 0.978 0.671 0.181
Rb 0.576 0.609 0.326
Rb 0.770 0.563 0.826
Rb 0.786 0.719 0.682
Rb 0.646 0.007 0.181
Rb 0.244 0.943 0.326
Rb 0.429 0.880 0.827
Rb 0.455 0.059 0.680
Rb 0.313 0.339 0.181
Rb 0.911 0.277 0.326
Rb 0.101 0.224 0.827
Yb 0.048 0.350 0.557
Yb 0.903 0.627 0.059
Yb 0.651 0.650 0.449
Yb 0.841 0.596 0.951
Yb 0.716 0.687 0.557
Yb 0.573 0.967 0.059
Yb 0.318 0.984 0.449
Yb 0.509 0.931 0.951
Yb 0.382 0.019 0.557
Yb 0.239 0.300 0.058
Yb 0.984 0.316 0.449
Yb 0.173 0.261 0.949
Au 0.572 0.445 0.503
Au 0.318 0.502 0.005
Au 0.461 0.223 0.503
Au 0.761 0.391 0.002
Au 0.278 0.640 0.754
Au 0.522 0.257 0.605
Au 0.257 0.470 0.903
Au 0.178 0.746 0.402
Au 0.701 0.358 0.903
Au 0.067 0.524 0.402
Au 0.632 0.478 0.602
Au 0.374 0.529 0.105
Au 0.239 0.779 0.503
Au 0.985 0.836 0.006
Au 0.127 0.557 0.503
Au 0.429 0.725 0.005
Au 0.488 0.756 0.106
Au 0.187 0.589 0.602
Au 0.925 0.803 0.905
Au 0.845 0.079 0.402
Au 0.370 0.693 0.906
Au 0.734 0.857 0.402
Au 0.300 0.812 0.604
Au 0.045 0.870 0.105
Au 0.906 0.112 0.503
Au 0.652 0.170 0.005
Au 0.794 0.890 0.503
Au 0.095 0.058 0.004
Au 0.157 0.094 0.106
Au 0.855 0.923 0.604
Au 0.589 0.135 0.902
Au 0.512 0.413 0.402
Au 0.034 0.024 0.902
Au 0.400 0.190 0.402
Au 0.966 0.146 0.605
Au 0.715 0.210 0.104
Rb has 4 to 8 Au at 3.48–3.69 Å; Yb has 10 to 12 Au at 2.99–3.23 Å; Au–Au contacts of 2.70–3.14 Å.
Volume 29.72 Å³/atom. Energy +25.6 meV/atom.

S39, with 60 atoms in the cell that was calculated:
P1; a 4.699, b 12.410, c 31.374, α 83.3, β 87.3, γ 79.1
Rb 0.290 0.742 0.678
Rb 0.933 0.771 0.178
Rb 0.352 0.844 0.324
Rb 0.661 0.539 0.824
Rb 0.958 0.408 0.678
Rb 0.603 0.431 0.180
Rb 0.021 0.504 0.324
Rb 0.327 0.206 0.824
Rb 0.624 0.076 0.678
Rb 0.262 0.113 0.179
Rb 0.681 0.186 0.322
Rb 0.994 0.872 0.824
Yb 0.313 0.775 0.555
Yb 0.954 0.807 0.056
Yb 0.330 0.810 0.447
Yb 0.639 0.504 0.947
Yb 0.979 0.444 0.555
Yb 0.620 0.475 0.055
Yb 0.996 0.477 0.446
Yb 0.306 0.171 0.947
Yb 0.645 0.111 0.555
Yb 0.288 0.138 0.055
Yb 0.667 0.135 0.446
Yb 0.972 0.837 0.947
Au 0.877 0.682 0.500
Au 0.408 0.933 0.001
Au 0.433 0.570 0.501
Au 0.519 0.711 0.001
Au 0.057 0.571 0.102
Au 0.415 0.541 0.602
Au 0.092 0.629 0.900
Au 0.891 0.717 0.401
Au 0.203 0.406 0.900
Au 0.449 0.602 0.399
Au 0.860 0.652 0.602
Au 0.834 0.015 0.103
Au 0.544 0.348 0.500
Au 0.074 0.600 0.001
Au 0.099 0.236 0.501
Au 0.185 0.378 0.001
Au 0.168 0.349 0.100
Au 0.082 0.208 0.601
Au 0.758 0.295 0.900
Au 0.561 0.377 0.402
Au 0.870 0.073 0.900
Au 0.118 0.263 0.401
Au 0.526 0.319 0.602
Au 0.501 0.682 0.103
Au 0.211 0.014 0.500
Au 0.741 0.267 0.001
Au 0.765 0.903 0.503
Au 0.852 0.044 0.001
Au 0.390 0.904 0.103
Au 0.748 0.875 0.602
Au 0.425 0.962 0.900
Au 0.231 0.036 0.400
Au 0.536 0.740 0.900
Au 0.141 0.310 0.251
Au 0.193 0.986 0.601
Au 0.724 0.238 0.101
Rb has 4 to 8 Au at 3.46–3.74 Å; Yb has 10 to 12 Au at 2.99–3.24 Å; Au–Au contacts of 2.70–3.15 Å.
Volume 29.73 Å³/atom. Energy +25.6 meV/atom.

S40, with 60 atoms in the cell that was calculated:
P1; a 4.699, b 12.408, c 31.486, α 97.2, β 93.5, γ 100.9
Rb 0.138 0.398 0.679
Rb 0.981 0.687 0.180
Rb 0.591 0.594 0.324
Rb 0.777 0.566 0.825
Rb 0.796 0.716 0.680
Rb 0.649 0.023 0.180
Rb 0.258 0.927 0.324
Rb 0.434 0.883 0.826
Rb 0.467 0.055 0.679
Rb 0.314 0.354 0.180
Rb 0.925 0.261 0.324
Rb 0.106 0.227 0.826
Yb 0.060 0.343 0.556
Yb 0.907 0.639 0.058
Yb 0.664 0.639 0.447
Yb 0.845 0.604 0.950
Yb 0.728 0.679 0.556
Yb 0.577 0.979 0.058
Yb 0.331 0.972 0.448
Yb 0.513 0.939 0.950
Yb 0.395 0.011 0.556
Yb 0.242 0.312 0.057
Yb 0.997 0.305 0.447
Yb 0.177 0.269 0.948
Au 0.585 0.436 0.501
Au 0.322 0.512 0.004
Au 0.474 0.213 0.501
Au 0.765 0.400 0.001
Au 0.287 0.641 0.753
Au 0.534 0.251 0.603
Au 0.262 0.476 0.902
Au 0.192 0.733 0.400
Au 0.706 0.364 0.902
Au 0.081 0.510 0.401
Au 0.644 0.472 0.601
Au 0.378 0.542 0.104
Au 0.252 0.769 0.501
Au 0.988 0.846 0.005
Au 0.140 0.547 0.501
Au 0.433 0.735 0.004
Au 0.491 0.769 0.105
Au 0.199 0.583 0.601
Au 0.929 0.810 0.904
Au 0.859 0.066 0.400
Au 0.375 0.699 0.905
Au 0.747 0.844 0.401
Au 0.311 0.806 0.603
Au 0.048 0.883 0.104
Au 0.918 0.103 0.502
Au 0.655 0.180 0.004
Au 0.807 0.880 0.502
Au 0.099 0.068 0.003
Au 0.160 0.108 0.105
Au 0.867 0.917 0.603
Au 0.594 0.141 0.901
Au 0.525 0.399 0.401
Au 0.039 0.031 0.901
Au 0.414 0.177 0.400
Au 0.978 0.140 0.603
Au 0.717 0.224 0.103
Rb has 4 to 8 Au at 3.47–3.69 Å; Yb has 10 to 12 Au at 2.99–3.23 Å; Au–Au contacts of 2.70–3.15 Å.
Volume 29.69 Å³/atom. Energy +25.6 meV/atom.

The lowest state's formation energy from the elements is -0.456 eV per atom. It lies at +24.3 meV/atom against the lowest mixture of the competing phases that were tried. At 0 K in this potential, RbYbAu3 is unstable against decomposition into YbAu2 and RbAu. In this potential, at 100, 200, 300, 450, 600, 750 and 900 K RbYbAu3 is unstable, and would split into Rb5Au4, YbAu2 and YbAu3.
